# Ideal strength: Sc5Sb2H21, polymorph S11

The nominal charges in Sc5Sb2H21 are Sc +3, Sb +3 and H -1.

## Ideal strength of Sc5Sb2H21, polymorph S11

The ideal strength is the highest stress that a perfect crystal bears before it gives way. A real one fails at its flaws far sooner, but the ideal strength sets the limit, and shows which bonds go first and whether shear or tension is the easier way to fail.

The settings and the unstrained structure are those of the elastic constants: VASP with plane waves up to 600 eV and r²SCAN+rVV10, in a cell of 56 atoms with a 7×7×3 k-mesh. In this calculation the cell at rest has no gap, so every cell's levels are filled by linear tetrahedra, whether or not its distortion opens one. There is no spin polarisation or spin–orbit coupling. A load is applied in steps, each to the last one's relaxed cell. One strain is imposed, and the other five and the atoms relax until those stresses match the unstrained cell's, to forces under 10 meV/Å, or 20 after eight points. A relaxation starts from a guess in the open learned potential PET-OMat, where that stays near the start. That guess could break a bond too soon, so where the stress falls by over 3% straight after its highest, the step is done again without it. A load ends once its stress has fallen by about 2% from its highest, or after twelve steps, or at a step that doesn't settle. So only the first peak is found, which may be a slip or a change of structure rather than a fracture. The first pull is across the most widely spaced planes. The shear slides the most widely spaced planes along their shortest repeat, in one sense only. The cell keeps whatever symmetry the load leaves it, so a weaker way of failing that breaks that symmetry, or needs a larger cell, would be missed. The numbers of k-points and of points in the Fourier grids stay as they were, so along a stretch the k-mesh gets finer and the grids coarser.

For each point the listings have VASP's last cycle, its energy in eV and its stress, and then the largest force. The stress is in kbar, in the order xx, yy, zz, xy, yz, zx, and is positive in compression. In the tables it is multiplied by −0.1 and resolved on the load. It is the true stress, and the strain is the engineering one. Normal stresses first have the finite basis's offset taken off, which is 0.663 GPa, with tension positive, times the unstrained volume over the cell's own. The unstrained cell keeps a stress of -0.038 -0.022 0.035 0.016 0.030 0.005 GPa, with tension positive and in the order xx, yy, zz, yz, xz, xy. Indices are the conventional cell's, and Cartesian directions refer to the Cartesian frame of the conventional cell's vectors. The unstrained cell's last point was:

```
DAV:  14    -0.400961560280E+03   -0.28511E-07   -0.71366E-08 14556   0.562E-03
   1 F= -.40096156E+03 E0= -.40096156E+03  d E =0.000000E+00
  in kB      -6.25717    -6.41236    -6.98618    -0.04614    -0.15984    -0.29950
```

The last point's cell, and its atoms' positions in Å and forces in eV/Å, follow. The atoms are in the order 42 H, 10 Sc and 4 Sb.

```
  volume of cell :      635.12
      direct lattice vectors                 reciprocal lattice vectors
     5.954815000  0.002710500 -0.141164200     0.168200921 -0.000097606  0.011370458
     0.000947400  6.573158900  0.042410300     0.000281186  0.152038448  0.014780733
    -1.098883400 -1.576970000 16.242026600     0.001461149 -0.000397843  0.061628901

 POSITION                                       TOTAL-FORCE (eV/Angst)
 -----------------------------------------------------------------------------------
      1.72348      2.64120     10.68942         0.000449     -0.000020      0.000138
      4.35832     -0.65827      9.87784        -0.000394     -0.000107      0.000265
      4.36632      2.62268      9.88112        -0.000258     -0.000082      0.000108
      5.08879      0.77752     11.95714         0.003234      0.004558      0.005836
      3.28164     -0.64941      7.83547        -0.000632     -0.000026     -0.000768
     -0.14050      4.55640     12.59808        -0.003753     -0.000226     -0.001918
      5.54555      5.95180      3.52627         0.000723      0.000044      0.000687
      3.48812      2.66404      3.89239         0.000931     -0.000441     -0.000395
     -0.58512      1.13987     12.68477        -0.002204     -0.004938     -0.006166
      1.90241      2.67799      1.04385        -0.000083      0.001687      0.000477
      4.35346      1.00032      6.84470         0.000343     -0.000539     -0.000165
      5.30621      2.63945      7.81848         0.000024     -0.000165      0.000189
      2.60494     -0.46092     13.70420        -0.000537      0.002360     -0.001337
      0.48747      4.64980     12.98613         0.004134      0.001046      0.002503
      2.34893      4.26788      9.10077         0.000326      0.000164      0.000060
      4.47442      1.01238      4.93281         0.000920     -0.000194     -0.000176
      2.53502      4.31254      2.87848         0.000090     -0.000241     -0.000707
      3.48915      5.94899      3.91100        -0.000782      0.000218      0.001446
      1.42913      2.40144     13.33127         0.001328     -0.002390      0.004404
      2.53431      1.02561      2.86327        -0.000317     -0.000639     -0.000268
      0.96812      2.56431     10.69274        -0.000360     -0.000166     -0.000300
      1.78759     -0.65122     10.64337        -0.000016     -0.000102      0.000280
      0.36165      4.27472      9.12493         0.000294      0.000141     -0.000223
      0.36250      0.98544      9.10104         0.000170     -0.000392      0.000259
      3.30026      3.96976     12.45800         0.000870     -0.000698      0.000778
      4.35387      4.28827      6.86894         0.000494      0.000257      0.000004
     -0.46918      2.77068     15.34665        -0.001363      0.000551     -0.000746
      0.49096      4.31394      2.45384         0.000502     -0.000405      0.000211
     -0.38046     -0.48032     15.49338        -0.000493      0.000368     -0.000114
      3.61583      3.55373     11.92571         0.000190     -0.000366      0.000166
      1.90028      5.96515      1.06014         0.000212      0.007625      0.000081
      3.28144      2.63852      7.85333         0.000594     -0.000133      0.000422
      2.34978      0.98898      9.06949         0.000391     -0.000453      0.000461
      1.73558      2.06385     13.92027        -0.001697      0.001856     -0.003104
      4.76584      2.79978     15.00931         0.002263     -0.000557      0.001101
      5.30650     -0.64828      7.80295         0.000481     -0.000094     -0.000089
      4.47532      4.30030      4.95163         0.000621     -0.000111      0.000066
      5.54403      2.66673      3.51049        -0.000123     -0.000597     -0.000268
      0.49089      1.02972      2.43360        -0.000332     -0.000144      0.000226
      2.89584     -0.25475     13.04961         0.002225     -0.001793      0.000336
      4.91620     -0.44874     15.00159         0.000918     -0.000445      0.000351
      1.02904     -0.64727     10.67955         0.000034     -0.000176     -0.000217
      4.50054      1.02465      3.02727         0.000782      0.001788      0.002199
      1.53976      5.95358      3.22875         0.000089      0.000941     -0.000792
      4.32994      0.98920      8.70558        -0.001630      0.000627     -0.000367
      4.02694      5.93612      5.94133        -0.003739      0.000072     -0.000062
      1.32507      2.63377      8.40456        -0.000935     -0.001650     -0.002751
      4.50081      4.31253      3.04449        -0.000623      0.000119     -0.003540
      1.53976      2.66701      3.21046        -0.001420      0.002085     -0.001682
      4.32975      4.27648      8.73191        -0.001489     -0.000596     -0.000889
      4.02845      2.65085      5.92005        -0.001356      0.000811     -0.001546
      1.32708     -0.65289      8.38583        -0.001156     -0.000805      0.002605
      3.60466      5.97676      0.60099        -0.000940     -0.008101      0.001399
      1.41994      1.00712      5.82703         0.002412     -0.005639      0.001015
      3.60963      2.67497      0.59745        -0.001237      0.001572     -0.000956
      1.42065      4.29416      5.84847         0.001824      0.004542      0.001471
 -----------------------------------------------------------------------------------
    total drift:                               -0.005366     -0.002842      0.002708
```

### The pull across (0 0 1)

In Cartesian axes the pull is along (0.02, -0.01, 1.00). Each step adds a strain of 4% to the last cell.

Step 1:

```
point 1
DAV:  14    -0.400639163617E+03   -0.13123E-05   -0.13226E-05 27030   0.314E-02
   1 F= -.40063916E+03 E0= -.40063916E+03  d E =0.000000E+00
  in kB     -11.81465   -17.46657   -44.33497     0.00938    -0.04858    -0.56108
  largest force 767.8 meV/Å
point 2
DAV:  14    -0.400900029122E+03   -0.85232E-06   -0.34076E-06 26140   0.323E-02
   1 F= -.40090003E+03 E0= -.40090003E+03  d E =0.000000E+00
  in kB      -6.28478    -6.46405   -17.03292    -0.03286    -0.08529    -0.60585
  largest force 94.8 meV/Å
point 3
DAV:  12    -0.400932791489E+03    0.22243E-07   -0.66504E-06 28120   0.320E-02
   1 F= -.40093279E+03 E0= -.40093279E+03  d E =0.000000E+00
  in kB      -6.19096    -5.58374    -8.35382    -0.05401    -0.13115    -0.24846
  largest force 55.9 meV/Å
point 4
DAV:   9    -0.400937254375E+03   -0.19459E-05   -0.16946E-05 30570   0.443E-02
   1 F= -.40093725E+03 E0= -.40093725E+03  d E =0.000000E+00
  in kB      -6.16882    -6.42610    -8.27706    -0.00083    -0.15182    -0.55227
  largest force 50.3 meV/Å
point 5
DAV:   9    -0.400939616754E+03   -0.54124E-06   -0.35923E-06 26420   0.359E-02
   1 F= -.40093962E+03 E0= -.40093962E+03  d E =0.000000E+00
  in kB      -6.08226    -6.21114    -9.01010    -0.06669    -0.13916    -0.28688
  largest force 34.6 meV/Å
point 6
DAV:   8    -0.400941138223E+03    0.20191E-05   -0.27032E-05 31740   0.766E-02
   1 F= -.40094114E+03 E0= -.40094114E+03  d E =0.000000E+00
  in kB      -5.98178    -6.15020    -8.19809    -0.05747    -0.15001    -0.39433
  largest force 26.1 meV/Å
point 7
DAV:   8    -0.400941653898E+03   -0.16220E-05   -0.11055E-05 31210   0.410E-02
   1 F= -.40094165E+03 E0= -.40094165E+03  d E =0.000000E+00
  in kB      -6.13727    -6.25121    -8.22131    -0.00910    -0.19569    -0.31567
  largest force 17.4 meV/Å
point 8
DAV:   8    -0.400942247990E+03   -0.26483E-06   -0.44185E-06 25730   0.442E-02
   1 F= -.40094225E+03 E0= -.40094225E+03  d E =0.000000E+00
  in kB      -6.22681    -6.43432    -8.13119    -0.06043    -0.17748    -0.34031
  largest force 37.7 meV/Å
point 9
DAV:   8    -0.400942456838E+03    0.16644E-06   -0.12042E-05 30780   0.477E-02
   1 F= -.40094246E+03 E0= -.40094246E+03  d E =0.000000E+00
  in kB      -6.06266    -6.27872    -8.17587    -0.09962    -0.19748    -0.33244
  largest force 42.9 meV/Å
point 10
DAV:   8    -0.400942813200E+03   -0.38708E-06   -0.56155E-06 25650   0.403E-02
   1 F= -.40094281E+03 E0= -.40094281E+03  d E =0.000000E+00
  in kB      -5.92534    -6.09548    -8.00885    -0.04860    -0.11541    -0.31342
  largest force 24.0 meV/Å
point 11
DAV:   7    -0.400943062410E+03    0.28369E-06   -0.18881E-05 31490   0.529E-02
   1 F= -.40094306E+03 E0= -.40094306E+03  d E =0.000000E+00
  in kB      -6.03226    -6.16723    -7.97947    -0.03015    -0.12530    -0.33409
  largest force 38.8 meV/Å
point 12
DAV:   9    -0.400943200690E+03    0.13996E-06   -0.27147E-06 24400   0.258E-02
   1 F= -.40094320E+03 E0= -.40094320E+03  d E =0.000000E+00
  in kB      -6.11357    -6.27120    -7.94647    -0.08183    -0.15264    -0.29870
  largest force 45.6 meV/Å
point 13
DAV:   7    -0.400943294562E+03   -0.22970E-05   -0.14229E-05 31840   0.395E-02
   1 F= -.40094329E+03 E0= -.40094329E+03  d E =0.000000E+00
  in kB      -6.17623    -6.25166    -7.98945    -0.03519    -0.14699    -0.32780
  largest force 85.0 meV/Å
point 14
DAV:   8    -0.400943579334E+03    0.53249E-06   -0.22074E-06 23310   0.310E-02
   1 F= -.40094358E+03 E0= -.40094358E+03  d E =0.000000E+00
  in kB      -6.02422    -6.22104    -7.91993    -0.01695    -0.14609    -0.28365
  largest force 43.0 meV/Å
point 15
DAV:   8    -0.400943651986E+03    0.97226E-06   -0.78099E-06 27960   0.471E-02
   1 F= -.40094365E+03 E0= -.40094365E+03  d E =0.000000E+00
  in kB      -6.16377    -6.24090    -7.93550    -0.08422    -0.16366    -0.36097
  largest force 56.6 meV/Å
point 16
DAV:   7    -0.400943545683E+03   -0.17803E-05   -0.15250E-05 31620   0.345E-02
   1 F= -.40094355E+03 E0= -.40094355E+03  d E =0.000000E+00
  in kB      -5.93559    -6.29459    -7.93473    -0.04912    -0.11840    -0.24537
  largest force 90.5 meV/Å
point 17
DAV:   7    -0.400943788355E+03   -0.95649E-06   -0.12004E-05 30060   0.350E-02
   1 F= -.40094379E+03 E0= -.40094379E+03  d E =0.000000E+00
  in kB      -6.09141    -6.22519    -7.82245    -0.03430    -0.15771    -0.27760
  largest force 20.5 meV/Å
point 18
DAV:   7    -0.400943809677E+03   -0.17662E-05   -0.15105E-05 31640   0.446E-02
   1 F= -.40094381E+03 E0= -.40094381E+03  d E =0.000000E+00
  in kB      -6.00866    -6.21206    -7.88830    -0.01482    -0.13273    -0.24396
  largest force 51.2 meV/Å
```

The last point's cell, positions and forces are:

```
  volume of cell :      659.78
      direct lattice vectors                 reciprocal lattice vectors
     5.951796195  0.002640522 -0.118506298     0.168218503 -0.000108871  0.010142566
     0.001219504  6.569654333  0.050292887     0.000212647  0.152107267  0.014069076
    -1.018886214 -1.560056375 16.881888412     0.001180215 -0.000453907  0.059264364

 POSITION                                       TOTAL-FORCE (eV/Angst)
 -----------------------------------------------------------------------------------
      1.73466      2.63123     10.94471        -0.002307     -0.000107     -0.001040
      4.37204     -0.65339     10.12020         0.000044      0.000529     -0.000242
      4.37621      2.61901     10.13726        -0.002677     -0.000034     -0.000262
      5.08709      0.96770     12.40913        -0.000450      0.002813     -0.001853
      3.29659     -0.64657      8.07519         0.000895      0.001130      0.001567
     -0.10021      4.45553     13.01113        -0.041072     -0.010983     -0.028545
      5.56674      5.95803      3.78375        -0.000789      0.000794     -0.000382
      3.51002      2.66924      4.13514        -0.000233      0.000903     -0.002051
     -0.54444      1.19676     13.15944         0.001125     -0.002051      0.000387
      1.93169      2.70061      1.27608         0.002538     -0.001689      0.000100
      4.37548      1.00455      7.08807        -0.000688      0.000752      0.001757
      5.32187      2.64165      8.07499        -0.000337     -0.000255     -0.001136
      2.66035     -0.71099     14.53110         0.003505     -0.002485     -0.003172
      0.49392      4.63055     13.42080         0.040915      0.012183      0.027521
      2.36247      4.26815      9.35119        -0.001885     -0.000510     -0.003241
      4.49628      1.01916      5.17348        -0.000502      0.000579     -0.001318
      2.55971      4.31902      3.12556         0.000583      0.001129     -0.002902
      3.51086      5.95461      4.15966         0.000878      0.000929     -0.003067
      1.79042      2.43361     13.95509         0.000489      0.001321     -0.003121
      2.55919      1.03437      3.09343        -0.000360      0.001181     -0.000121
      0.97867      2.56476     10.94936         0.001811      0.000218      0.000261
      1.79448     -0.65935     10.90482         0.001299      0.000382      0.001279
      0.37429      4.27342      9.36757         0.001017      0.000475     -0.002731
      0.37477      0.98624      9.33749        -0.000375      0.000252      0.000328
      3.25846      4.12247     12.64452         0.003006     -0.002311     -0.005527
      4.37289      4.28968      7.11901        -0.000736      0.000398      0.002422
     -0.31086      2.80931     16.11140        -0.002295      0.000536     -0.001058
      0.51996      4.32169      2.68914        -0.000098      0.000906     -0.000611
     -0.21144     -0.44094     16.20234         0.028458      0.001988      0.011389
      3.56908      3.69605     12.11768        -0.002444      0.002935      0.004273
      1.93105      5.96858      1.29847         0.003293      0.001134     -0.000775
      3.29702      2.64091      8.09931        -0.000652     -0.000419      0.000073
      2.36276      0.98925      9.31276        -0.000439      0.001165      0.000207
      2.00748      2.12775     14.59869        -0.000710     -0.000248      0.002468
      4.91757      2.81591     15.80902         0.003096      0.000669      0.000256
      5.32217     -0.64566      8.05151        -0.000342      0.001000     -0.000265
      4.49734      4.30365      5.20121         0.000033      0.000686     -0.002452
      5.56548      2.67214      3.76040        -0.000180      0.001056      0.000374
      0.51907      1.03802      2.66200         0.000039      0.001186     -0.000489
      2.88687     -0.39364     13.89570        -0.002764      0.003614      0.001732
     -0.89186     -0.46797     15.89935        -0.027796     -0.000846     -0.012068
      1.03630     -0.64407     10.93793        -0.002281      0.000274      0.000348
      4.52268      1.03369      3.26637        -0.005213     -0.010614      0.012958
      1.56528      5.95931      3.46930        -0.006708     -0.004241     -0.001475
      4.34214      0.99084      8.94903         0.008632      0.002658      0.002517
      4.04928      5.93869      6.18963        -0.002922     -0.000811      0.006897
      1.34042      2.63439      8.64686         0.008513      0.003807     -0.004503
      4.52402      4.31873      3.29467        -0.006850     -0.008085      0.004280
      1.56443      2.67427      3.44605        -0.002680     -0.007011     -0.005402
      4.34230      4.27659      8.98329         0.010048      0.006141     -0.000669
      4.04725      2.65461      6.16472         0.005519      0.000353      0.005576
      1.34161     -0.65023      8.62461         0.011414      0.003100     -0.005392
      3.63806      5.97282      0.84984        -0.013460     -0.007079      0.000475
      1.44195      1.01021      6.06463         0.001558      0.015769     -0.001562
      3.63965      2.69758      0.83132        -0.010920     -0.001201      0.001340
      1.44216      4.29876      6.08925         0.002458     -0.013968      0.006648
 -----------------------------------------------------------------------------------
    total drift:                               -0.016789     -0.023203      0.029959
```

The table follows the longest of each kind of bond that the unstrained crystal has, which are the contacts within 1.2 times an atom's nearest distance and under 1 Å longer than the sum of the covalent radii, or else under 1.1 times that sum, counting only a cation's distances to anions. Together, the steps are:

| strain (%) | stress (GPa) | energy (meV/atom) | volume (Å³/atom) | space group | longest Sb–H (Å) | longest Sc–H (Å) |
| --- | --- | --- | --- | --- | --- | --- |
| 0.00 | 0.036 | 0.00 | 11.341 | P1 | 1.765 | 2.319 |
| 4.00 | 0.151 | 0.32 | 11.782 | P1 | 1.765 | 2.333 |

At step 1 the atoms were still moving when the relaxation stopped, with a force of 51 meV/Å, so that row is no relaxed state. 

The crystal gave way or kept moving within the first step, so these steps don't measure its strength along this load.

### The shear on (0 0 −1) along [−1 0 0]

In Cartesian axes the plane's normal is (-0.02, 0.01, -1.00), and the side that it faces slides along (1.00, 0.00, -0.02). Each step adds a strain of 5.3% to the last cell.

Step 1:

```
point 1
DAV:  12    -0.400806490549E+03   -0.16801E-05   -0.62310E-06 32196   0.266E-02
   1 F= -.40080649E+03 E0= -.40080649E+03  d E =0.000000E+00
  in kB      -5.05102    -5.01858    -8.14259     0.06777    -0.18091    14.92612
  largest force 677.8 meV/Å
point 2
DAV:  12    -0.400904589826E+03   -0.10943E-05   -0.11480E-05 33684   0.262E-02
   1 F= -.40090459E+03 E0= -.40090459E+03  d E =0.000000E+00
  in kB      -6.80160    -6.71871    -4.51975    -0.10446    -0.17100     3.46682
  largest force 274.1 meV/Å
point 3
DAV:  12    -0.400879029559E+03   -0.16191E-05   -0.13955E-05 37008   0.259E-02
   1 F= -.40087903E+03 E0= -.40087903E+03  d E =0.000000E+00
  in kB      -5.64502    -7.18684    -7.97105     0.04581    -0.15843     0.47036
  largest force 363.5 meV/Å
point 4
DAV:  12    -0.400929527853E+03   -0.76038E-06   -0.14890E-05 34848   0.297E-02
   1 F= -.40092953E+03 E0= -.40092953E+03  d E =0.000000E+00
  in kB      -6.38215    -6.64713    -7.50762    -0.13928    -0.14635     3.99994
  largest force 32.0 meV/Å
point 5
DAV:  11    -0.400942032102E+03   -0.66375E-06   -0.64210E-06 30852   0.252E-02
   1 F= -.40094203E+03 E0= -.40094203E+03  d E =0.000000E+00
  in kB      -5.95860    -6.44187    -6.99673     0.06185    -0.14946     2.55554
  largest force 46.8 meV/Å
point 6
DAV:  11    -0.400943427833E+03   -0.42632E-06   -0.54263E-06 30204   0.282E-02
   1 F= -.40094343E+03 E0= -.40094343E+03  d E =0.000000E+00
  in kB      -5.65929    -6.05315    -7.08740    -0.26170    -0.16757     0.99979
  largest force 108.1 meV/Å
point 7
DAV:   9    -0.400951170835E+03   -0.50291E-06   -0.14905E-05 35028   0.400E-02
   1 F= -.40095117E+03 E0= -.40095117E+03  d E =0.000000E+00
  in kB      -6.10600    -6.23972    -7.37668    -0.05683    -0.17291     1.09795
  largest force 40.3 meV/Å
point 8
DAV:   9    -0.400951664931E+03    0.76408E-07   -0.19022E-06 25992   0.229E-02
   1 F= -.40095166E+03 E0= -.40095166E+03  d E =0.000000E+00
  in kB      -6.34631    -6.70845    -7.00799    -0.06167    -0.18390     1.15699
  largest force 55.2 meV/Å
point 9
DAV:   8    -0.400953011349E+03    0.10510E-06   -0.38677E-06 27732   0.491E-02
   1 F= -.40095301E+03 E0= -.40095301E+03  d E =0.000000E+00
  in kB      -6.26287    -6.50846    -7.16766    -0.05645    -0.16415     0.97638
  largest force 17.1 meV/Å
```

The last point's cell, positions and forces are:

```
  volume of cell :      636.31
      direct lattice vectors                 reciprocal lattice vectors
     5.954126119  0.003823129 -0.141140685     0.168431567 -0.000179442  0.020278397
     0.002129445  6.574684992  0.040491676     0.000253248  0.152007305  0.014800928
    -1.963091473 -1.583015960 16.291352784     0.001458583 -0.000379364  0.061521152

 POSITION                                       TOTAL-FORCE (eV/Angst)
 -----------------------------------------------------------------------------------
      1.37047      2.61770     10.70385         0.003645      0.000229      0.000216
      4.02673     -0.66721      9.90145         0.000664      0.000048      0.001296
      4.03303      2.62328      9.91149         0.000649      0.000596      0.001123
      4.44936      0.69148     12.03479         0.008181      0.005603      0.013167
      2.95465     -0.65498      7.85849        -0.000999     -0.000122      0.000914
     -0.69913      4.63471     12.52530         0.005167      0.003134     -0.001385
      5.26672      5.94757      3.54051        -0.001687     -0.000453      0.000450
      3.20091      2.65815      3.91471         0.000933     -0.000761     -0.000148
     -1.28518      1.09834     12.75871        -0.009911     -0.004714     -0.013174
      1.63098      2.67802      1.05613         0.000670     -0.001646     -0.001562
      4.03079      0.99501      6.87458         0.001451     -0.000351      0.000909
      4.97658      2.63351      7.84298        -0.001095     -0.000230     -0.000137
      1.76211     -0.39250     13.76245         0.000584      0.004481     -0.008379
     -0.09000      4.71648     12.94506        -0.007367     -0.003445     -0.000182
      2.01814      4.26256      9.11999        -0.000385      0.000470      0.000616
      4.16992      1.00631      4.96286        -0.000084     -0.000582      0.000867
      2.25553      4.30660      2.89671        -0.002074     -0.000434      0.003090
      3.20232      5.94447      3.93234         0.001033     -0.000149     -0.000107
      0.74773      2.49306     13.33064         0.007655     -0.004913      0.007749
      2.25422      1.01964      2.88072        -0.001663     -0.000339      0.001083
      0.61339      2.55932     10.69767        -0.004296     -0.000269     -0.000935
      1.43980     -0.66672     10.66254         0.001606      0.000531     -0.000905
      0.03417      4.26892      9.13345        -0.001611      0.000471      0.001137
      0.03436      0.97787      9.11093        -0.001566      0.000010      0.002678
      2.73235      3.99660     12.51677        -0.003059      0.003498      0.002806
      4.03298      4.28287      6.89414         0.002070     -0.000332      0.001943
     -1.50299      2.73803     15.32158        -0.002291      0.000336     -0.000336
      0.20772      4.30778      2.46570        -0.000073     -0.000993      0.000107
     -1.42483     -0.55488     15.56989        -0.000947     -0.001889     -0.000814
      3.10722      3.61386     11.99874        -0.000154     -0.001068     -0.002877
      1.63873      5.96125      1.06767        -0.000515     -0.002299      0.000461
      2.95533      2.63250      7.87632        -0.001064      0.000084      0.000613
      2.01809      0.98259      9.09286        -0.000235     -0.000388      0.000073
      0.98936      2.15602     13.94960        -0.008374      0.005950     -0.007035
      3.72725      2.74785     14.99793         0.001094     -0.003453      0.001288
      4.97624     -0.65375      7.82558        -0.001063      0.000126     -0.000052
      4.17078      4.29485      4.98134         0.000374     -0.000152      0.001156
      5.26379      2.66116      3.52491        -0.001660     -0.000590      0.000321
      0.20694      1.02331      2.44658        -0.000304     -0.000283     -0.000072
      2.15905     -0.21517     13.15708        -0.001534     -0.002144      0.008583
      3.86992     -0.51539     15.08182        -0.002179     -0.000703      0.001507
      0.68096     -0.65527     10.69362        -0.002016     -0.000178     -0.000727
      4.22101      1.01897      3.05588         0.006670      0.000431     -0.002764
      1.25805      5.94850      3.23752         0.004523      0.000875      0.007150
      3.99906      0.98464      8.73522        -0.001038     -0.001894     -0.005644
      3.71291      5.93197      5.96831        -0.005248     -0.003389     -0.002368
      0.99685      2.62730      8.41887         0.000092      0.003357     -0.003078
      4.22203      4.30723      3.07346         0.006358      0.002454     -0.007490
      1.25648      2.66131      3.22262         0.006326     -0.000486      0.007092
      3.99940      4.27182      8.75521         0.000183     -0.002389     -0.000847
      3.71262      2.64479      5.94741        -0.003823      0.001779     -0.002937
      0.99823     -0.66019      8.40121        -0.001278     -0.005072     -0.006843
      3.34667      5.96609      0.62387         0.011828      0.011677     -0.000128
      1.10720      1.00067      5.84016        -0.012070     -0.001395      0.006918
      3.34059      2.67108      0.62192         0.013030      0.000168     -0.000079
      1.10884      4.28950      5.86065        -0.003122      0.001194     -0.004307
 -----------------------------------------------------------------------------------
    total drift:                                0.014215      0.017405      0.013463
```

Step 2:

```
point 1
DAV:  13    -0.400769656709E+03   -0.15881E-05   -0.37969E-06 29964   0.263E-02
   1 F= -.40076966E+03 E0= -.40076966E+03  d E =0.000000E+00
  in kB      -5.53546    -5.20011    -8.68509     0.06228    -0.19910    16.28838
  largest force 691.5 meV/Å
point 2
DAV:  12    -0.400872533410E+03   -0.71735E-06   -0.89645E-06 32784   0.265E-02
   1 F= -.40087253E+03 E0= -.40087253E+03  d E =0.000000E+00
  in kB      -6.34197    -6.42548    -4.95527    -0.12295    -0.16997     5.31653
  largest force 269.4 meV/Å
point 3
DAV:  11    -0.400860759351E+03    0.19567E-05   -0.19911E-05 37944   0.550E-02
   1 F= -.40086076E+03 E0= -.40086076E+03  d E =0.000000E+00
  in kB      -5.57020    -6.95556    -7.57612    -0.02831    -0.10236     2.71014
  largest force 342.2 meV/Å
point 4
DAV:  12    -0.400894792877E+03   -0.38060E-06   -0.33973E-06 27240   0.217E-02
   1 F= -.40089479E+03 E0= -.40089479E+03  d E =0.000000E+00
  in kB      -6.27680    -6.61530    -7.59622    -0.16099    -0.17118     5.31476
  largest force 52.4 meV/Å
point 5
DAV:  10    -0.400906819301E+03   -0.23812E-05   -0.15900E-05 36984   0.379E-02
   1 F= -.40090682E+03 E0= -.40090682E+03  d E =0.000000E+00
  in kB      -5.86899    -6.35540    -7.21119     0.09146    -0.18243     3.86160
  largest force 71.3 meV/Å
point 6
DAV:  11    -0.400913108986E+03    0.14589E-05   -0.92683E-06 32244   0.395E-02
   1 F= -.40091311E+03 E0= -.40091311E+03  d E =0.000000E+00
  in kB      -5.59124    -6.46119    -7.16634    -0.45189    -0.26112     1.77823
  largest force 85.4 meV/Å
point 7
DAV:   9    -0.400924825838E+03   -0.16822E-05   -0.21127E-05 35028   0.408E-02
   1 F= -.40092483E+03 E0= -.40092483E+03  d E =0.000000E+00
  in kB      -6.04628    -6.27239    -7.49781    -0.04818    -0.19830     1.80413
  largest force 69.7 meV/Å
point 8
DAV:   9    -0.400928644639E+03   -0.18318E-05   -0.97033E-06 33264   0.351E-02
   1 F= -.40092864E+03 E0= -.40092864E+03  d E =0.000000E+00
  in kB      -6.53115    -6.56280    -7.30029    -0.20084    -0.18295     1.45066
  largest force 55.7 meV/Å
point 9
DAV:   9    -0.400932035591E+03   -0.21530E-05   -0.84033E-06 29784   0.313E-02
   1 F= -.40093204E+03 E0= -.40093204E+03  d E =0.000000E+00
  in kB      -6.53244    -6.63308    -7.14688     0.11976    -0.20884     1.08861
  largest force 74.6 meV/Å
point 10
DAV:   8    -0.400934771833E+03   -0.23879E-05   -0.10637E-05 35136   0.399E-02
   1 F= -.40093477E+03 E0= -.40093477E+03  d E =0.000000E+00
  in kB      -6.25735    -6.35813    -6.96802    -0.02606    -0.25195     1.09858
  largest force 63.3 meV/Å
point 11
DAV:   9    -0.400936845175E+03   -0.11759E-05   -0.77116E-06 30732   0.363E-02
   1 F= -.40093685E+03 E0= -.40093685E+03  d E =0.000000E+00
  in kB      -6.11159    -6.17882    -6.83140    -0.13548    -0.15704     0.80316
  largest force 50.3 meV/Å
point 12
DAV:  10    -0.400938781375E+03   -0.32879E-06   -0.52963E-06 29916   0.323E-02
   1 F= -.40093878E+03 E0= -.40093878E+03  d E =0.000000E+00
  in kB      -6.03220    -6.43431    -6.75903    -0.19274    -0.31471     0.69900
  largest force 89.1 meV/Å
point 13
DAV:  10    -0.400939993688E+03   -0.11307E-05   -0.11885E-05 35520   0.344E-02
   1 F= -.40093999E+03 E0= -.40093999E+03  d E =0.000000E+00
  in kB      -6.19639    -6.39864    -6.90374    -0.17381    -0.05265     0.73521
  largest force 164.7 meV/Å
point 14
DAV:   9    -0.400939868064E+03   -0.20140E-05   -0.21324E-05 41040   0.523E-02
   1 F= -.40093987E+03 E0= -.40093987E+03  d E =0.000000E+00
  in kB      -6.44321    -6.75414    -7.76633     0.03220    -0.42870     0.47524
  largest force 302.8 meV/Å
point 15
DAV:   9    -0.400941565677E+03   -0.72965E-06   -0.64724E-06 31452   0.411E-02
   1 F= -.40094157E+03 E0= -.40094157E+03  d E =0.000000E+00
  in kB      -6.10476    -6.39137    -6.71492    -0.03157    -0.23272     0.77604
  largest force 118.6 meV/Å
point 16
DAV:   9    -0.400942314134E+03   -0.12271E-06   -0.17386E-06 25824   0.180E-02
   1 F= -.40094231E+03 E0= -.40094231E+03  d E =0.000000E+00
  in kB      -6.13578    -6.34971    -7.36788     0.08154    -0.27507     0.49159
  largest force 142.6 meV/Å
point 17
DAV:   8    -0.400943405955E+03   -0.46350E-06   -0.73650E-06 30792   0.387E-02
   1 F= -.40094341E+03 E0= -.40094341E+03  d E =0.000000E+00
  in kB      -6.30262    -6.36300    -7.16196     0.03763    -0.22226     0.53842
  largest force 75.7 meV/Å
point 18
DAV:   8    -0.400944206835E+03   -0.45848E-06   -0.44181E-06 28740   0.297E-02
   1 F= -.40094421E+03 E0= -.40094421E+03  d E =0.000000E+00
  in kB      -6.24133    -6.39329    -7.33005    -0.07067    -0.05859     0.50670
  largest force 111.6 meV/Å
```

The last point's cell, positions and forces are:

```
  volume of cell :      645.24
      direct lattice vectors                 reciprocal lattice vectors
     5.952880717  0.003547100 -0.141121030     0.168667601  0.000011152  0.028756526
     0.000795575  6.573435993 -0.007215582     0.000281303  0.152144631  0.015690332
    -2.822892746 -1.702366144 16.557964161     0.001437651  0.000066396  0.060645823

 POSITION                                       TOTAL-FORCE (eV/Angst)
 -----------------------------------------------------------------------------------
      1.16412      2.57135     10.77394        -0.003168     -0.000412      0.000159
      3.78558     -0.67854      9.98613        -0.001778     -0.002368      0.004881
      3.79296      2.61571      9.99022        -0.002210     -0.001580      0.001657
      3.40918      0.42951     12.24941         0.007868     -0.023657     -0.026016
      2.72150     -0.67864      7.94975         0.000048     -0.000383      0.000907
     -1.18293      4.57999     12.04406        -0.001637      0.008920     -0.013559
      5.01296      5.89085      3.59180         0.001010      0.000384     -0.002436
      2.95066      2.60444      3.98327         0.002335      0.000454     -0.000769
      3.38975      0.92622     12.80387        -0.012541      0.025941      0.026933
      1.37599      2.59507      1.12551        -0.003693      0.002972      0.001732
      3.79562      0.96411      6.95595         0.000093     -0.000577     -0.000696
     -1.20851      2.60510      8.05814        -0.001618     -0.000386      0.001118
      0.54060     -0.39559     14.10814         0.034279      0.004372     -0.027808
     -0.71108      4.52522     12.61698         0.001972     -0.004936      0.012057
      1.78755      4.24896      9.17471        -0.003091      0.000504      0.000842
      3.92685      0.96084      5.04171         0.000337      0.000361     -0.001288
      2.00287      4.24523      2.95415         0.000045     -0.000513      0.001874
      2.95157      5.89046      3.97831         0.000995      0.000097     -0.001154
     -0.25320      2.39181     13.49365         0.018806     -0.029877      0.103590
      2.00220      0.95872      2.96239         0.001214      0.000443      0.000694
      0.40497      2.59582     10.77511         0.002630     -0.000661      0.005227
      1.22904     -0.64358     10.76316        -0.007986     -0.000644      0.001659
     -0.19825      4.25407      9.20484         0.000436     -0.001920     -0.001002
     -0.19856      0.96125      9.19926         0.001575     -0.000494     -0.001801
      2.05491      4.03444     12.98649        -0.019992      0.004212      0.013419
      3.79970      4.24972      6.94923        -0.001969     -0.000515     -0.002463
     -2.62855      2.49451     15.69997        -0.014615     -0.002236     -0.004801
     -0.04350      4.24365      2.52506         0.002352      0.000284     -0.000130
     -2.52009     -0.83236     15.81067        -0.002817      0.000628     -0.002441
      2.53726      3.76171     12.49043         0.019534     -0.003555     -0.014446
      1.38374      5.88581      1.11667         0.001150      0.000332      0.001106
      2.72167      2.60794      7.94630        -0.000867      0.000313      0.002736
      1.78583      0.96727      9.17327        -0.002907     -0.001659      0.001611
     -0.10368      2.23057     14.20875        -0.020206      0.030726     -0.105411
      2.60824      2.42128     15.36109         0.015398      0.001664      0.007398
     -1.20871     -0.68054      8.06041        -0.003403     -0.002085      0.000059
      3.92694      4.24841      5.03575         0.000181      0.000140     -0.001467
      5.01121      2.60512      3.59717        -0.000045      0.001272     -0.002444
     -0.04371      0.95839      2.53047         0.002231      0.000120     -0.001024
      1.02653     -0.32872     13.54633        -0.029441     -0.003599      0.028447
      2.73733     -0.76231     15.40751         0.002792      0.000095      0.002848
      0.47060     -0.66119     10.80073         0.008386      0.000056     -0.001756
      3.96885      0.95992      3.13443        -0.009789     -0.004840      0.001224
      1.00657      5.88882      3.28660        -0.003120     -0.003432      0.009307
      3.76574      0.96704      8.81775         0.005915      0.003421     -0.004212
      3.47353      5.89226      6.01222         0.006515      0.003396     -0.004416
      0.76473      2.60686      8.49387         0.001135      0.001679     -0.008153
      3.96892      4.24752      3.12746        -0.008666     -0.007697      0.011397
      1.00545      2.60239      3.29333         0.001073     -0.004884      0.006251
      3.76587      4.25163      8.80957         0.007638      0.007002     -0.004373
      3.47258      2.60554      6.01447         0.007562     -0.000849     -0.005014
      0.76664     -0.68062      8.49647        -0.000443      0.004309     -0.008478
      3.09131      5.88987      0.67073        -0.003510     -0.000379     -0.004900
      0.86774      0.96219      5.92457        -0.001760     -0.004734      0.003567
      3.08372      2.59587      0.68615         0.005552      0.000738     -0.001888
      0.86854      4.24826      5.92106         0.000214      0.004037      0.001644
 -----------------------------------------------------------------------------------
    total drift:                               -0.028522     -0.035350     -0.002613
```

The table follows the longest of each kind of bond that the unstrained crystal has, which are the contacts within 1.2 times an atom's nearest distance and under 1 Å longer than the sum of the covalent radii, or else under 1.1 times that sum, counting only a cation's distances to anions. Together, the steps are:

| strain (%) | stress (GPa) | energy (meV/atom) | volume (Å³/atom) | space group | longest Sb–H (Å) | longest Sc–H (Å) |
| --- | --- | --- | --- | --- | --- | --- |
| 0.00 | -0.028 | 0.00 | 11.341 | P1 | 1.765 | 2.319 |
| 5.33 | 0.100 | 0.15 | 11.363 | P1 | 1.765 | 2.315 |
| 10.67 | 0.053 | 0.31 | 11.522 | P1 | 1.765 | 2.323 |

At step 2 the atoms were still moving when the relaxation stopped, with a force of 112 meV/Å, so that row is no relaxed state. In the relaxed steps the other five stresses stay within 0.013 GPa of the unstrained cell's. The first step's rise in stress over its strain is 2.4 GPa. The work of a step is the mean of stress times volume at its two ends, times its logarithmic strain, summed over the components. Up to step 1 that comes to 0.1 meV per atom, against a rise in energy of 0.2.

The stress was at its highest in the last relaxed step, and the next step did not settle, so that stress, 0.10 GPa at a strain of 5.3%, is only a lower bound on this path's strength.

### All the loads

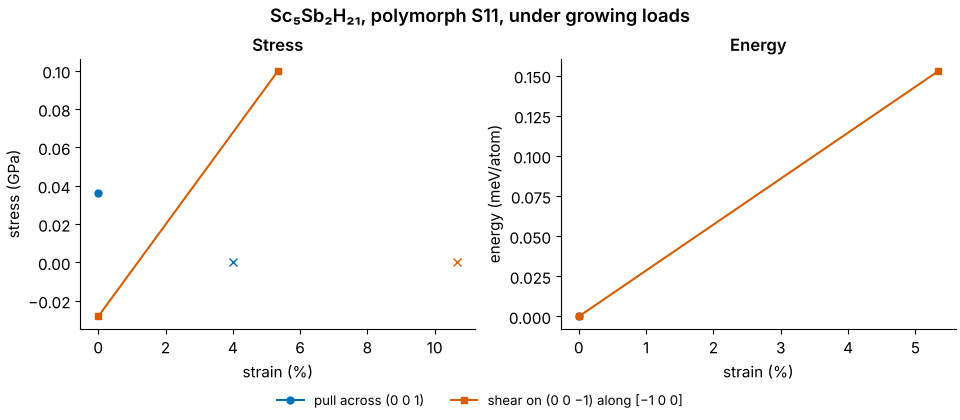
The stress (left) and the energy (right) of polymorph S11 along each load, with the other strains and the atoms relaxed at every step. A curve that ends without a peak gives only a lower bound on its strength. A cross at zero stress marks the strain of a further step, which isn't drawn since its atoms didn't settle.

No elastic tensor was obtained for this structure, so its mechanical stability is untested. In the pull across (0 0 1), the atoms were still moving when the last step stopped, with a force of 51 meV/Å. By then the volume had changed by +3.9% in that step, so the structure may have been changing into another. In the shear on (0 0 −1) along [−1 0 0], the atoms were still moving when the last step stopped, with a force of 112 meV/Å. These strengths are for a perfect crystal at 0 K, with its symmetry kept, and along these loads alone. The weakest direction may be another, and vibrations and flaws would lower them all. Their ranges come from the steps' size alone, and leave out the k-mesh and the functional's error.
